# Phonon polaritons: MoXeO3, polymorph S227

The nominal charges in MoXeO3 are Mo +4, Xe +2 and O -2.

The modes are from r²SCAN+rVV10, and the response to a field from r²SCAN, in our DFT code.

Light and a polar vibration of the same frequency mix into a phonon polariton. Its wave vector is k = 2πν√ε(ν), where ε(ν) is ε∞ plus each mode's S/(ν₀² − ν²). The strengths S follow from the Born charges and the modes, and are printed in the log of the infrared spectrum.

With ε∞ of 2.959, 3.820 and 3.422 along x, y and z, and without damping, these give the following. A dash marks a negative permittivity, at which no wave travels. Only the diagonal is used, which is approximate in a crystal of this low symmetry.

| cm⁻¹ | ε xx | ε yy | ε zz | k/2π along x, y, z's fields (cm⁻¹) |
| --- | --- | --- | --- | --- |
| 15.4 | 3.52 | 14.49 | 5.49 | 29 59 36 |
| 30.4 | 3.50 | 14.39 | 5.52 | 57 115 71 |
| 45.4 | 3.52 | 2.61 | 5.56 | 85 73 107 |
| 60.4 | 3.51 | 14.97 | 5.51 | 113 234 142 |
| 75.4 | 3.53 | 15.92 | 5.58 | 142 301 178 |
| 90.4 | 3.57 | 17.28 | 5.65 | 171 376 215 |
| 105.4 | 3.54 | 19.80 | 5.61 | 198 469 250 |
| 120.4 | 3.65 | 24.39 | 5.82 | 230 595 291 |
| 135.4 | 3.49 | 65.26 | 5.63 | 253 1094 321 |
| 150.4 | 3.63 | -10.20 | 5.81 | 286 – 362 |
| 165.4 | 3.77 | 4.56 | 5.95 | 321 353 404 |
| 180.4 | 4.45 | 10.67 | 6.14 | 381 589 447 |
| 195.4 | 2.84 | 14.73 | 6.42 | 329 750 495 |
| 210.4 | 3.37 | 5.90 | 6.40 | 386 511 532 |
| 225.4 | 5.86 | 11.22 | 12.98 | 546 755 812 |
| 240.4 | 3.41 | 24.88 | 7.41 | 444 1199 654 |
| 255.4 | 3.69 | 1.36 | 11.98 | 491 298 884 |
| 270.4 | 4.26 | 18.36 | 9.23 | 558 1159 822 |
| 285.4 | 2.95 | 22.14 | 2.19 | 490 1343 423 |
| 300.4 | 3.32 | 781.11 | 4.89 | 547 8396 664 |
| 315.4 | 3.52 | -11.83 | 6.55 | 592 – 807 |
| 330.4 | 3.64 | -5.56 | 8.77 | 630 – 978 |
| 345.4 | 30.84 | 0.59 | 1262.72 | 1918 265 12274 |
| 360.4 | 4.27 | 0.87 | 1.34 | 745 336 418 |
| 375.4 | 9.45 | 4.13 | 3.97 | 1154 763 748 |
| 390.4 | 2.41 | 4.33 | 5.27 | 606 812 896 |
| 405.4 | 2.48 | 25.65 | -14.67 | 638 2053 – |
| 420.4 | 4.20 | 19.88 | 1.55 | 862 1875 524 |
| 435.4 | 3.03 | -11.90 | 2.77 | 757 – 725 |
| 450.4 | 3.11 | -0.78 | 3.32 | 795 – 820 |
| 465.4 | 3.17 | 2.01 | 3.66 | 828 659 890 |
| 480.4 | 3.21 | 3.53 | 3.91 | 861 903 950 |
| 495.4 | 3.25 | 4.64 | 4.11 | 892 1067 1005 |
| 510.4 | 3.28 | 5.58 | 4.29 | 924 1206 1057 |
| 525.4 | 3.30 | 6.48 | 4.46 | 955 1337 1109 |
| 540.4 | 3.33 | 7.40 | 4.61 | 986 1470 1161 |
| 555.4 | 3.35 | 8.44 | 4.77 | 1017 1613 1213 |
| 570.4 | 3.38 | 9.67 | 4.93 | 1049 1774 1266 |
| 585.4 | 3.41 | 11.25 | 5.10 | 1080 1963 1322 |
| 600.4 | 3.43 | 13.43 | 5.29 | 1113 2200 1381 |
| 615.4 | 3.46 | 16.78 | 5.50 | 1145 2521 1444 |
| 630.4 | 3.50 | 22.76 | 5.77 | 1179 3007 1514 |
| 645.4 | 3.54 | 36.94 | 6.17 | 1214 3923 1603 |
| 660.4 | 3.53 | 117.23 | 5.24 | 1240 7150 1511 |
| 675.4 | 3.60 | -81.92 | 6.46 | 1282 – 1717 |
| 690.4 | 3.66 | -27.92 | 7.05 | 1321 – 1832 |
| 705.4 | 3.73 | -15.83 | 7.77 | 1362 – 1966 |
| 720.4 | 3.81 | -10.47 | 8.82 | 1407 – 2139 |
| 735.4 | 3.94 | -7.44 | 10.53 | 1460 – 2386 |
| 750.4 | 4.17 | -5.47 | 14.02 | 1532 – 2810 |
| 765.4 | 4.85 | -4.09 | 26.00 | 1686 – 3903 |
| 780.4 | -0.20 | -3.07 | -69.75 | – – – |
| 795.4 | 3.18 | -2.57 | -7.48 | 1418 – – |
| 810.4 | 3.61 | -1.67 | -0.60 | 1539 – – |
| 825.4 | 3.87 | -1.15 | 3.29 | 1625 – 1497 |
| 840.4 | 4.17 | -0.72 | 9.04 | 1717 – 2526 |
| 855.4 | 6.70 | -0.35 | 124.04 | 2215 – 9527 |
| 870.4 | 4.29 | -0.03 | -10.28 | 1802 – – |
| 885.4 | 4.83 | 0.25 | -4.10 | 1945 446 – |
| 900.4 | 5.56 | 0.46 | -1.99 | 2124 609 – |
| 915.4 | 7.06 | 0.68 | -0.87 | 2432 757 – |
| 930.4 | 13.09 | 0.89 | -0.15 | 3366 876 – |
| 945.4 | -7.79 | 1.11 | 0.37 | – 996 572 |
| 960.4 | 3.22 | 1.07 | 0.81 | 1723 995 864 |
| 975.4 | -17.23 | 1.28 | 0.41 | – 1105 622 |
| 990.4 | -1.27 | 1.42 | 1.13 | – 1182 1051 |
| 1005.4 | 0.40 | 1.55 | 1.36 | 633 1251 1173 |
| 1020.4 | 1.27 | 1.68 | 1.54 | 1148 1321 1266 |
| 1035.4 | 0.41 | 1.75 | 1.67 | 663 1368 1340 |
| 1050.4 | 1.43 | 1.83 | 1.81 | 1256 1421 1412 |
| 1065.4 | 1.70 | 1.92 | 1.92 | 1390 1476 1475 |
| 1080.4 | 1.88 | 2.00 | 2.01 | 1480 1527 1533 |
| 1095.4 | 2.00 | 2.07 | 2.10 | 1551 1577 1587 |
| 1110.4 | 2.11 | 2.14 | 2.17 | 1611 1624 1637 |
| 1125.4 | 2.19 | 2.20 | 2.24 | 1664 1671 1685 |
| 1140.4 | 2.25 | 2.26 | 2.30 | 1712 1716 1731 |
| 1155.4 | 2.31 | 2.32 | 2.36 | 1756 1760 1775 |
| 1170.4 | 2.36 | 2.37 | 2.41 | 1798 1803 1817 |
| 1185.4 | 2.40 | 2.42 | 2.46 | 1837 1845 1858 |
| 1200.4 | 2.44 | 2.47 | 2.50 | 1874 1886 1898 |
| 1215.4 | 2.47 | 2.51 | 2.54 | 1910 1927 1937 |
| 1230.4 | 2.50 | 2.56 | 2.58 | 1945 1967 1975 |
| 1245.4 | 2.53 | 2.60 | 2.61 | 1979 2006 2013 |
| 1260.4 | 2.55 | 2.63 | 2.64 | 2012 2045 2049 |
| 1275.4 | 2.57 | 2.67 | 2.67 | 2045 2084 2085 |
| 1290.4 | 2.59 | 2.70 | 2.70 | 2076 2121 2121 |

Where some of the whole tensor's principal values are negative and others positive the crystal is hyperbolic, and guides light on cones. These are the ranges over which the number of negative values stays the same, leaving out those narrower than 3 cm⁻¹:

| From (cm⁻¹) | To (cm⁻¹) | Signs |
| --- | --- | --- |
| 140 | 158 | one principal value negative |
| 252 | 255 | one principal value negative |
| 260 | 264 | one principal value negative |
| 276 | 280 | one principal value negative |
| 301 | 316 | one principal value negative |
| 317 | 344 | one principal value negative |
| 346 | 349 | one principal value negative |
| 352 | 358 | two negative |
| 377 | 381 | one principal value negative |
| 408 | 413 | one principal value negative |
| 428 | 453 | one principal value negative |
| 667 | 777 | one principal value negative |
| 777 | 795 | two negative |
| 795 | 813 | two negative |
| 814 | 857 | one principal value negative |
| 857 | 872 | two negative |
| 872 | 892 | one principal value negative |
| 893 | 935 | one principal value negative |
| 939 | 954 | one principal value negative |
| 973 | 1000 | one principal value negative |

A flat face binds a surface polariton near where ε rises through −1, and a small sphere resonates where it rises through −2. Taking each axis as if it were isotropic, and leaving out crossings that lie within 1 cm⁻¹ of a mode with strength along that axis:

| Axis | ε = −1 (cm⁻¹) | ε = −2 (cm⁻¹) |
| --- | --- | --- |
| x | 188, 277, 379, 780, 952, 992, 1033 | 188, 379, 779, 950, 987, 1033 |
| y | 157, 207, 244, 255, 282, 341, 357, 408, 450, 830 | 156, 207, 255, 282, 339, 356, 408, 447, 802 |
| z | 263, 281, 356, 372, 411, 809, 913 | 263, 280, 355, 371, 410, 806, 900 |

With a break of under 0.5 cm⁻¹ taken as none, the widest band in which ε is under −1 is 972.7–991.9 cm⁻¹ along x, 666.8–830.3 cm⁻¹ along y and 856.6–913.2 cm⁻¹ along z. Such a band can end within 1 cm⁻¹ of a mode, and so at a crossing that the table leaves out.

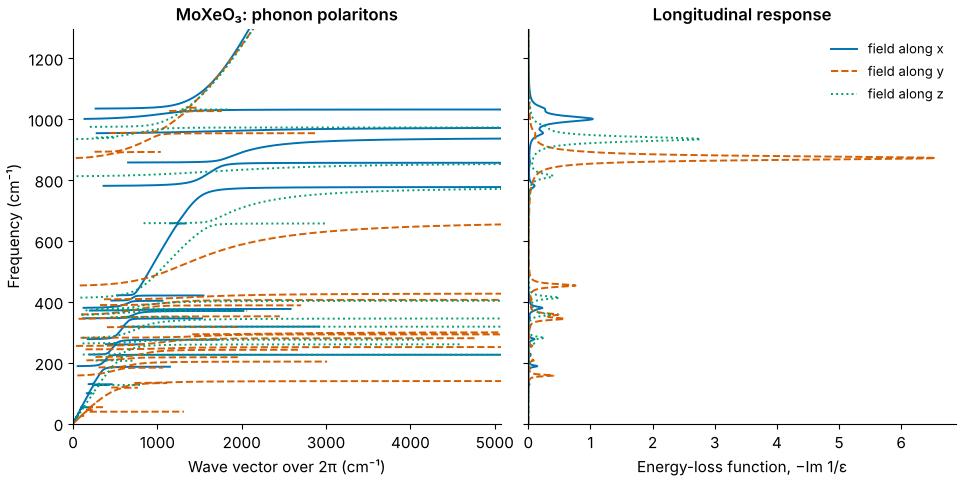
Left: the dispersion of light in polymorph S227 of MoXeO3, without damping, for a field along each Cartesian axis. No wave travels where a curve is missing. Right: the energy-loss function with the assumed widths, which peaks at the longitudinal frequencies.

The widest ranges over which it is hyperbolic without a break, on a grid with steps of 0.22 cm⁻¹, are 667–935, 973–1000 and 317–344 cm⁻¹.
